# The electronic properties of each polymorph of SrMnAg2I8

The nominal charges in SrMnAg2I8 are Sr +2, Mn +4, Ag +1 and I -1. A search with a learned interatomic potential found its low states, of which a few were chosen to stand for the rest. The states were relaxed in DFT (VASP 6.6.1, r²SCAN+rVV10, PAW, a cutoff of 600 eV, no spin-orbit coupling and no U), keeping their symmetry. They were picked by the potential's energies, as the lowest states of the close polymorphs and of some unlike ones, with samples of the orderings, so some low states are left out. The relaxations used a coarser k-mesh than the final energies and bands. Spins started parallel, so other magnetic orders weren't tried here. A structure is given by its space group, its conventional cell in Å and degrees, and one atom of each site, with its Wyckoff position and fractional coordinates. Wave vectors and meshes refer to the primitive cell that was calculated, which isn't always the one printed. An atom's neighbours are those within 1.2 times the distance of its nearest, with each distance scaled by the two atoms' covalent radii, and any within the sum of those radii.

The states, with their space group (at a looser tolerance than in the listed structures), their energy in meV per atom above the lowest in DFT and in the learned potential, their volume in Å³/atom, and their r²SCAN+rVV10 gap in eV:
F2-1 (one ordering of polymorph F2), P1: 0.0, +1.7, 35.97, 1.01, spin-polarised
S14 (an ordered state), P1: +0.1, +2.1, 35.95, 0.84, spin-polarised
F1-1 (one ordering of polymorph F1), P21: +0.3, 0.0, 35.97, 0.98, spin-polarised
S11 (an ordered state), P1: +0.8, +1.9, 36.04, 0.90, spin-polarised
S15 (an ordered state), P1: +1.0, +2.1, 36.03, 0.83, spin-polarised
S19 (an ordered state), P21: +1.1, +2.2, 36.03, 0.83, spin-polarised
F3-1 (one ordering of polymorph F3), P1: +1.1, +3.0, 35.88, 0.85, spin-polarised
S3 (an ordered state), P1: +3.3, +1.2, 36.17, 1.04, spin-polarised
F2-2 (an ordering of polymorph F2), P1: +3.9, +6.0, 36.24, 0.93, spin-polarised
S55 (an ordered state), P1: +4.9, +4.6, 36.01, 1.01, spin-polarised
F3-2 (an ordered state), P1: +5.0, +6.3, 36.34, 0.84, spin-polarised
S25 (an ordered state), P1: +5.4, +3.3, 36.53, 1.42, spin-polarised
S76 (an ordered state), P-1: +6.6, +5.6, 38.14, 1.31, spin-polarised
S320 (an ordered state), P1: +8.6, +10.4, 35.75, 0.98, spin-polarised
S143 (an ordered state), P1: +10.1, +7.0, 36.61, 1.16, spin-polarised
S279 (an ordered state), P1: +10.3, +9.7, 36.40, 0.89, spin-polarised
F1-5 (an ordering of polymorph F1), P1: +10.5, +11.7, 36.70, 0.45, spin-polarised
S708 (an ordered state), P1: +16.7, +15.9, 37.23, 1.12, spin-polarised
F1-SQS (a special quasirandom structure of polymorph F1), P1: +35.7, +42.2, 37.47, 0.03, spin-polarised

The polymorphs in DFT, with the static energy of the lowest state calculated for each, in meV per atom above the lowest of all and then against the competing mixture:
F2: 0.0, +16.0
S14: +0.1, +16.1
F1: +0.3, +16.3
S11: +0.8, +16.8
S15: +1.0, +16.9
S19: +1.1, +17.0
F3: +1.1, +17.1
S3: +3.3, +19.3
S55: +4.9, +20.9
F3-2: +5.0, +20.9
S25: +5.4, +21.4
S76: +6.6, +22.6
S320: +8.6, +24.5
S143: +10.1, +26.0
S279: +10.3, +26.3
S708: +16.7, +32.7
In static DFT SrMnAg2I8 lies 16.0 meV/atom above MnI2, SrI2, AgI and I2, which are DFT's lowest mixture of the solids that the potential put in a mixture at any temperature. With the potential's free energies shifted by DFT, the lowest polymorph with DFT and its free energy above the products in meV per atom are F2 at +15.0 at 100 K, F2 at +13.5 at 300 K, F2 at +13.1 at 450 K, F2 at +25.9 at 600 K and F2 at +59.8 at 900 K. On that basis, at 100, 300 and 450 K SrMnAg2I8 is unstable, and would split into AgI, I2, MnI2 and SrI2; at 600 K it is unstable, and would split into AgI, MnI2, SrI2 and I2 gas; at 900 K it is unstable, and would split into AgI, MnI2, Sr3Ag2I8 and I2 gas.

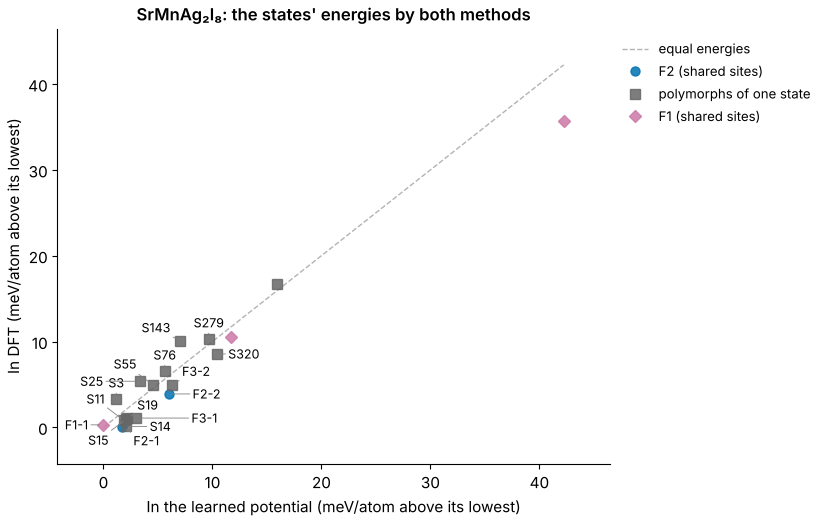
The static energies of the 19 states relaxed in r²SCAN+rVV10 against the learned potential's, by polymorph. DFT puts F2-1 lowest, and the potential's lowest of these, F1-1, 0.3 meV/atom above it. After a common shift the two differ by 2.1 meV/atom, as a root mean square.

## Each polymorph's properties

Each polymorph has its own properties, averaged over its own orderings and no others. An ordering's share is the potential's, for all the orderings that it stands for, times the Boltzmann factor of what DFT changes in the energy of its cell. Where one ordering's DFT energy is rough, its polymorph keeps the potential's shares, and DFT moves no weight. An error of 1 meV per atom in a large cell is several kT, so DFT's shares can fall on one ordering by chance, and the average under the potential's own shares follows in brackets. The spread is that over the orderings. The polymorphs' properties are for static structures, with no thermal expansion and no shift of the gap by vibrations.

Polymorph F2 at 100 K: F2-1 100%. That is 1.0 effective orderings, and the weights are the potential's.
volume: 35.97 Å³/atom
r²SCAN+rVV10 gap: 1.008 eV
r²SCAN+rVV10 direct gap: 1.032 eV
net moment: 0.417 μB/atom
mean inverse hole mass: 0.92 per electron mass
mean inverse electron mass: 1.86 per electron mass

Polymorph F2 at 200 K: F2-1 100%. That is 1.0 effective orderings, and the weights are the potential's.
volume: 35.97 Å³/atom, spread 0.00 (35.97)
r²SCAN+rVV10 gap: 1.008 eV, spread 0.001 (1.008)
r²SCAN+rVV10 direct gap: 1.032 eV, spread 0.000 (1.032)
net moment: 0.417 μB/atom
mean inverse hole mass: 0.92 per electron mass, spread 0.00 (0.92)
mean inverse electron mass: 1.86 per electron mass, spread 0.00 (1.86)

Polymorph F2 at 300 K: F2-1 100%. That is 1.0 effective orderings, and DFT moved 0.1% of the weight.
volume: 35.97 Å³/atom, spread 0.01 (35.97)
r²SCAN+rVV10 gap: 1.008 eV, spread 0.003 (1.008)
r²SCAN+rVV10 direct gap: 1.032 eV, spread 0.002 (1.032)
net moment: 0.417 μB/atom
mean inverse hole mass: 0.92 per electron mass, spread 0.01 (0.92)
mean inverse electron mass: 1.86 per electron mass, spread 0.01 (1.86)

Polymorph F2 at 450 K: F2-1 98%, F2-2 1.8%. That is 1.0 effective orderings, and DFT moved 0.7% of the weight.
volume: 35.97 Å³/atom, spread 0.04 (35.97)
r²SCAN+rVV10 gap: 1.007 eV, spread 0.010 (1.007)
r²SCAN+rVV10 direct gap: 1.031 eV, spread 0.008 (1.032)
net moment: 0.417 μB/atom
mean inverse hole mass: 0.92 per electron mass, spread 0.04 (0.92)
mean inverse electron mass: 1.86 per electron mass, spread 0.04 (1.86)

Polymorph F2 at 600 K: F2-1 93%, F2-2 6.7%. That is 1.1 effective orderings, and DFT moved 1.9% of the weight.
volume: 35.98 Å³/atom, spread 0.07 (35.98)
r²SCAN+rVV10 gap: 1.003 eV, spread 0.019 (1.004)
r²SCAN+rVV10 direct gap: 1.028 eV, spread 0.016 (1.030)
net moment: 0.417 μB/atom
mean inverse hole mass: 0.90 per electron mass, spread 0.07 (0.91)
mean inverse electron mass: 1.84 per electron mass, spread 0.08 (1.85)

Polymorph F2 at 750 K: F2-1 85%, F2-2 15%. That is 1.4 effective orderings, and DFT moved 3.4% of the weight.
volume: 36.01 Å³/atom, spread 0.10 (36.00)
r²SCAN+rVV10 gap: 0.996 eV, spread 0.028 (0.999)
r²SCAN+rVV10 direct gap: 1.023 eV, spread 0.023 (1.025)
net moment: 0.417 μB/atom
mean inverse hole mass: 0.88 per electron mass, spread 0.10 (0.89)
mean inverse electron mass: 1.81 per electron mass, spread 0.12 (1.83)

Polymorph F2 at 900 K: F2-1 73%, F2-2 27%. That is 1.6 effective orderings, and DFT moved 4.5% of the weight.
volume: 36.04 Å³/atom, spread 0.12 (36.03)
r²SCAN+rVV10 gap: 0.988 eV, spread 0.034 (0.991)
r²SCAN+rVV10 direct gap: 1.016 eV, spread 0.028 (1.018)
net moment: 0.417 μB/atom
mean inverse hole mass: 0.85 per electron mass, spread 0.13 (0.86)
mean inverse electron mass: 1.78 per electron mass, spread 0.14 (1.79)

Polymorph F2 at 1050 K: F2-1 62%, F2-2 38%. That is 1.9 effective orderings, and DFT moved 4.8% of the weight.
volume: 36.07 Å³/atom, spread 0.13 (36.06)
r²SCAN+rVV10 gap: 0.978 eV, spread 0.038 (0.982)
r²SCAN+rVV10 direct gap: 1.008 eV, spread 0.030 (1.011)
net moment: 0.417 μB/atom
mean inverse hole mass: 0.81 per electron mass, spread 0.14 (0.83)
mean inverse electron mass: 1.74 per electron mass, spread 0.16 (1.76)

Polymorph F2 at 1200 K: F2-1 51%, F2-2 49%. That is 2.0 effective orderings, and DFT moved 4.5% of the weight.
volume: 36.10 Å³/atom, spread 0.14 (36.09)
r²SCAN+rVV10 gap: 0.970 eV, spread 0.039 (0.974)
r²SCAN+rVV10 direct gap: 1.002 eV, spread 0.031 (1.005)
net moment: 0.417 μB/atom
mean inverse hole mass: 0.78 per electron mass, spread 0.14 (0.80)
mean inverse electron mass: 1.71 per electron mass, spread 0.16 (1.72)

Polymorph F2 at 1500 K: F2-2 65%, F2-1 35%. That is 1.8 effective orderings, and DFT moved 3.4% of the weight.
volume: 36.14 Å³/atom, spread 0.13 (36.13)
r²SCAN+rVV10 gap: 0.958 eV, spread 0.037 (0.961)
r²SCAN+rVV10 direct gap: 0.992 eV, spread 0.030 (0.994)
net moment: 0.417 μB/atom
mean inverse hole mass: 0.74 per electron mass, spread 0.14 (0.75)
mean inverse electron mass: 1.65 per electron mass, spread 0.16 (1.67)

Polymorph F2 at 1800 K: F2-2 75%, F2-1 25%. That is 1.6 effective orderings, and DFT moved 2.4% of the weight.
volume: 36.17 Å³/atom, spread 0.12 (36.16)
r²SCAN+rVV10 gap: 0.950 eV, spread 0.034 (0.952)
r²SCAN+rVV10 direct gap: 0.986 eV, spread 0.027 (0.987)
net moment: 0.417 μB/atom
mean inverse hole mass: 0.71 per electron mass, spread 0.12 (0.72)
mean inverse electron mass: 1.62 per electron mass, spread 0.14 (1.63)

Polymorph S14, which is taken as one ordered structure:
volume: 35.95 Å³/atom
r²SCAN+rVV10 gap: 0.838 eV
r²SCAN+rVV10 direct gap: 0.839 eV
net moment: 0.417 μB/atom
mean inverse hole mass: 0.81 per electron mass
mean inverse electron mass: 2.01 per electron mass

Polymorph F1 at 100 K: F1-1 100%. That is 1.0 effective orderings, and the weights are the potential's.
volume: 35.97 Å³/atom
r²SCAN+rVV10 gap: 0.984 eV
r²SCAN+rVV10 direct gap: 1.030 eV
net moment: 0.417 μB/atom
mean inverse hole mass: 0.58 per electron mass
mean inverse electron mass: 1.64 per electron mass

Polymorph F1 at 200 K: F1-1 100%. That is 1.0 effective orderings, and the weights are the potential's.
volume: 35.97 Å³/atom
r²SCAN+rVV10 gap: 0.984 eV
r²SCAN+rVV10 direct gap: 1.030 eV
net moment: 0.417 μB/atom
mean inverse hole mass: 0.58 per electron mass
mean inverse electron mass: 1.64 per electron mass

Polymorph F1 at 300 K: F1-1 100%. That is 1.0 effective orderings, and the weights are the potential's.
volume: 35.97 Å³/atom, spread 0.00 (35.97)
r²SCAN+rVV10 gap: 0.984 eV, spread 0.000 (0.984)
r²SCAN+rVV10 direct gap: 1.030 eV, spread 0.000 (1.030)
net moment: 0.417 μB/atom
mean inverse hole mass: 0.58 per electron mass
mean inverse electron mass: 1.64 per electron mass, spread 0.00 (1.64)

Polymorph F1 at 450 K: F1-1 100%. That is 1.0 effective orderings, and DFT moved under 0.05% of the weight.
volume: 35.97 Å³/atom, spread 0.01 (35.97)
r²SCAN+rVV10 gap: 0.984 eV, spread 0.004 (0.984)
r²SCAN+rVV10 direct gap: 1.030 eV, spread 0.004 (1.030)
net moment: 0.417 μB/atom
mean inverse hole mass: 0.58 per electron mass, spread 0.00 (0.58)
mean inverse electron mass: 1.64 per electron mass, spread 0.00 (1.64)

Polymorph F1 at 600 K: F1-1 100%. That is 1.0 effective orderings, and DFT moved 0.1% of the weight.
volume: 35.97 Å³/atom, spread 0.03 (35.97)
r²SCAN+rVV10 gap: 0.983 eV, spread 0.020 (0.984)
r²SCAN+rVV10 direct gap: 1.029 eV, spread 0.021 (1.029)
net moment: 0.417 μB/atom
mean inverse hole mass: 0.58 per electron mass, spread 0.00 (0.58)
mean inverse electron mass: 1.64 per electron mass, spread 0.01 (1.64)

Polymorph F1 at 750 K: F1-1 99%. That is 1.0 effective orderings, and DFT moved 0.6% of the weight.
volume: 35.97 Å³/atom, spread 0.07 (35.97)
r²SCAN+rVV10 gap: 0.979 eV, spread 0.050 (0.982)
r²SCAN+rVV10 direct gap: 1.024 eV, spread 0.054 (1.028)
net moment: 0.417 μB/atom
mean inverse hole mass: 0.58 per electron mass, spread 0.00 (0.58)
mean inverse electron mass: 1.64 per electron mass, spread 0.03 (1.64)

Polymorph F1 at 1050 K: F1-1 93%, F1-5 7.3%. That is 1.2 effective orderings, and DFT moved 3.7% of the weight.
volume: 36.02 Å³/atom, spread 0.19 (35.99)
r²SCAN+rVV10 gap: 0.945 eV, spread 0.138 (0.965)
r²SCAN+rVV10 direct gap: 0.988 eV, spread 0.150 (1.009)
net moment: 0.417 μB/atom
mean inverse hole mass: 0.58 per electron mass, spread 0.01 (0.58)
mean inverse electron mass: 1.62 per electron mass, spread 0.08 (1.63)

Polymorph F1 at 1200 K: F1-1 86%, F1-5 14%. That is 1.3 effective orderings, and DFT moved 6.0% of the weight.
volume: 36.07 Å³/atom, spread 0.25 (36.02)
r²SCAN+rVV10 gap: 0.912 eV, spread 0.182 (0.944)
r²SCAN+rVV10 direct gap: 0.952 eV, spread 0.197 (0.987)
net moment: 0.417 μB/atom
mean inverse hole mass: 0.59 per electron mass, spread 0.01 (0.59)
mean inverse electron mass: 1.60 per electron mass, spread 0.10 (1.62)

Polymorph F1 at 1500 K: F1-1 71%, F1-5 29%. That is 1.7 effective orderings, and DFT moved 10% of the weight.
volume: 36.18 Å³/atom, spread 0.34 (36.11)
r²SCAN+rVV10 gap: 0.827 eV, spread 0.242 (0.879)
r²SCAN+rVV10 direct gap: 0.860 eV, spread 0.263 (0.916)
net moment: 0.417 μB/atom
mean inverse hole mass: 0.59 per electron mass, spread 0.02 (0.59)
mean inverse electron mass: 1.56 per electron mass, spread 0.14 (1.59)

Polymorph F1 at 1800 K: F1-1 55%, F1-5 45%. That is 2.0 effective orderings, and DFT moved 11% of the weight.
volume: 36.30 Å³/atom, spread 0.37 (36.22)
r²SCAN+rVV10 gap: 0.743 eV, spread 0.265 (0.799)
r²SCAN+rVV10 direct gap: 0.768 eV, spread 0.287 (0.829)
net moment: 0.417 μB/atom
mean inverse hole mass: 0.60 per electron mass, spread 0.02 (0.60)
mean inverse electron mass: 1.51 per electron mass, spread 0.15 (1.54)

Polymorph S11, which is taken as one ordered structure:
volume: 36.04 Å³/atom
r²SCAN+rVV10 gap: 0.897 eV
r²SCAN+rVV10 direct gap: 0.951 eV
net moment: 0.417 μB/atom
mean inverse hole mass: 0.16 per electron mass
mean inverse electron mass: 1.75 per electron mass

Polymorph S15, which is taken as one ordered structure:
volume: 36.03 Å³/atom
r²SCAN+rVV10 gap: 0.835 eV
r²SCAN+rVV10 direct gap: 0.835 eV
net moment: 0.417 μB/atom
mean inverse hole mass: 0.67 per electron mass
mean inverse electron mass: 1.80 per electron mass

Polymorph S19, which is taken as one ordered structure:
volume: 36.03 Å³/atom
r²SCAN+rVV10 gap: 0.831 eV
r²SCAN+rVV10 direct gap: 0.909 eV
net moment: 0.417 μB/atom
mean inverse hole mass: 0.76 per electron mass
mean inverse electron mass: 1.92 per electron mass

Polymorph F3, from its one ordering with a weight in DFT, F3-1:
volume: 35.88 Å³/atom
r²SCAN+rVV10 gap: 0.850 eV
r²SCAN+rVV10 direct gap: 0.850 eV
net moment: 0.417 μB/atom
mean inverse hole mass: 0.51 per electron mass
mean inverse electron mass: 1.90 per electron mass

Polymorph S3, which is taken as one ordered structure:
volume: 36.17 Å³/atom
r²SCAN+rVV10 gap: 1.039 eV
r²SCAN+rVV10 direct gap: 1.066 eV
net moment: 0.417 μB/atom
mean inverse hole mass: 0.37 per electron mass
mean inverse electron mass: 1.40 per electron mass

Polymorph S55, which is taken as one ordered structure:
volume: 36.01 Å³/atom
r²SCAN+rVV10 gap: 1.011 eV
r²SCAN+rVV10 direct gap: 1.050 eV
net moment: 0.417 μB/atom
mean inverse hole mass: 0.92 per electron mass
mean inverse electron mass: 1.42 per electron mass

Polymorph F3-2, which is taken as one ordered structure:
volume: 36.34 Å³/atom
r²SCAN+rVV10 gap: 0.838 eV
r²SCAN+rVV10 direct gap: 0.921 eV
net moment: 0.417 μB/atom
mean inverse hole mass: 0.70 per electron mass
mean inverse electron mass: 0.08 per electron mass

Polymorph S25, which is taken as one ordered structure:
volume: 36.53 Å³/atom
r²SCAN+rVV10 gap: 1.415 eV
r²SCAN+rVV10 direct gap: 1.584 eV
net moment: 0.417 μB/atom
mean inverse hole mass: 0.30 per electron mass
mean inverse electron mass: 0.13 per electron mass

Polymorph S76, which is taken as one ordered structure:
volume: 38.14 Å³/atom
r²SCAN+rVV10 gap: 1.312 eV
r²SCAN+rVV10 direct gap: 1.327 eV
net moment: 0.417 μB/atom
mean inverse hole mass: 0.60 per electron mass
mean inverse electron mass: 0.48 per electron mass

Polymorph S320, which is taken as one ordered structure:
volume: 35.75 Å³/atom
r²SCAN+rVV10 gap: 0.984 eV
r²SCAN+rVV10 direct gap: 1.001 eV
net moment: 0.417 μB/atom
mean inverse hole mass: 0.18 per electron mass
mean inverse electron mass: 1.85 per electron mass

Polymorph S143, which is taken as one ordered structure:
volume: 36.61 Å³/atom
r²SCAN+rVV10 gap: 1.165 eV
r²SCAN+rVV10 direct gap: 1.165 eV
net moment: 0.417 μB/atom
mean inverse hole mass: 0.28 per electron mass
mean inverse electron mass: 1.97 per electron mass

Polymorph S279, which is taken as one ordered structure:
volume: 36.40 Å³/atom
r²SCAN+rVV10 gap: 0.893 eV
r²SCAN+rVV10 direct gap: 0.896 eV
net moment: 0.417 μB/atom
mean inverse hole mass: 0.67 per electron mass
mean inverse electron mass: 0.97 per electron mass

Polymorph S708, which is taken as one ordered structure:
volume: 37.23 Å³/atom
r²SCAN+rVV10 gap: 1.123 eV
r²SCAN+rVV10 direct gap: 1.123 eV
net moment: 0.417 μB/atom
mean inverse hole mass: 0.52 per electron mass
mean inverse electron mass: 0.36 per electron mass

The average r²SCAN+rVV10 gap of polymorph F2 at 300 K, as each ordering's share times its value:
F2-1: 0.9986 × 1.008 = 1.0068
F2-2: 0.0014 × 0.931 = 0.0013
The sum is 1.0081 over shares of 1.0000, which gives 1.008 eV.

The average r²SCAN+rVV10 gap of polymorph F2 at 900 K, as each ordering's share times its value:
F2-1: 0.7326 × 1.008 = 0.7386
F2-2: 0.2674 × 0.931 = 0.2489
The sum is 0.9875 over shares of 1.0000, which gives 0.987 eV.

The average r²SCAN+rVV10 gap of polymorph F1 at 900 K, as each ordering's share times its value:
F1-1: 0.9692 × 0.984 = 0.9537
F1-5: 0.0308 × 0.452 = 0.0139
The sum is 0.9676 over shares of 1.0000, which gives 0.968 eV.

The mean density of states of polymorph F2 at 300 K, per eV and atom, every 0.2 eV from -8 eV, with each ordering's valence top or Fermi level at 0:
0.00 0.00 0.00 0.00 0.00 0.00 0.00 0.00 0.00 0.00 0.00 0.00 0.00 0.00 0.19 0.22 0.16 0.29 0.36 0.83 1.20 1.70 1.76 1.66 1.95 2.06 1.61 1.27 1.22 1.13 1.12 1.25 1.37 1.49 1.42 1.37 1.22 1.13 0.82 0.61 0.14 0.00 0.00 0.00 0.00 0.09 0.22 0.11 0.07 0.23 0.11 0.04 0.17 0.39 0.53 0.39 0.45 0.36 0.40 0.49 0.39 0.43 0.33 0.36 0.52 0.55 0.85 0.92 0.95

The mean density of states of polymorph F2 at 900 K, per eV and atom, every 0.2 eV from -8 eV, with each ordering's valence top or Fermi level at 0:
0.00 0.00 0.00 0.00 0.00 0.00 0.00 0.00 0.00 0.00 0.00 0.00 0.00 0.01 0.21 0.20 0.17 0.28 0.36 0.84 1.21 1.68 1.79 1.68 1.93 2.03 1.63 1.28 1.21 1.14 1.14 1.27 1.38 1.47 1.41 1.36 1.23 1.12 0.78 0.59 0.16 0.00 0.00 0.00 0.01 0.10 0.22 0.10 0.10 0.21 0.09 0.04 0.16 0.41 0.52 0.40 0.42 0.38 0.43 0.48 0.38 0.44 0.34 0.35 0.51 0.59 0.88 0.93 0.94

The mean density of states of polymorph F1 at 300 K, per eV and atom, every 0.2 eV from -8 eV, with each ordering's valence top or Fermi level at 0:
0.00 0.00 0.00 0.00 0.00 0.00 0.00 0.00 0.00 0.00 0.00 0.00 0.00 0.00 0.00 0.19 0.33 0.19 0.27 0.74 1.56 1.75 1.85 1.51 1.86 1.78 1.76 1.29 1.07 1.22 1.13 1.26 1.42 1.41 1.19 1.35 1.37 1.19 0.94 0.65 0.26 0.01 0.00 0.00 0.00 0.05 0.15 0.31 0.22 0.10 0.01 0.00 0.03 0.19 0.41 0.52 0.26 0.57 0.41 0.42 0.66 0.62 0.30 0.34 0.65 0.81 0.56 0.90 0.85

The mean density of states of polymorph F1 at 900 K, per eV and atom, every 0.2 eV from -8 eV, with each ordering's valence top or Fermi level at 0:
0.00 0.00 0.00 0.00 0.00 0.00 0.00 0.00 0.00 0.00 0.00 0.00 0.00 0.01 0.01 0.18 0.33 0.20 0.30 0.76 1.56 1.75 1.85 1.52 1.85 1.77 1.75 1.29 1.08 1.22 1.13 1.26 1.42 1.41 1.20 1.35 1.35 1.17 0.92 0.64 0.26 0.01 0.00 0.00 0.01 0.06 0.15 0.30 0.21 0.10 0.01 0.01 0.04 0.20 0.41 0.51 0.26 0.56 0.41 0.43 0.66 0.61 0.31 0.35 0.65 0.81 0.57 0.90 0.85

The mean density of states of polymorph F3 at 300 K, per eV and atom, every 0.2 eV from -8 eV, with each ordering's valence top or Fermi level at 0:
0.00 0.00 0.00 0.00 0.00 0.00 0.00 0.00 0.00 0.00 0.00 0.00 0.00 0.00 0.01 0.25 0.33 0.35 0.39 0.68 1.43 1.99 1.98 1.74 1.79 1.94 1.67 1.30 1.13 1.20 1.24 1.34 1.39 1.41 1.35 1.28 1.17 0.96 0.74 0.43 0.08 0.00 0.00 0.00 0.02 0.07 0.18 0.23 0.21 0.11 0.00 0.04 0.26 0.40 0.51 0.37 0.48 0.42 0.43 0.48 0.53 0.44 0.34 0.46 0.44 0.76 0.91 0.90 0.95 0.96

The mean density of states of polymorph F3 at 900 K, per eV and atom, every 0.2 eV from -8 eV, with each ordering's valence top or Fermi level at 0:
0.00 0.00 0.00 0.00 0.00 0.00 0.00 0.00 0.00 0.00 0.00 0.00 0.00 0.00 0.01 0.25 0.33 0.35 0.39 0.68 1.43 1.99 1.98 1.74 1.79 1.94 1.67 1.30 1.13 1.20 1.24 1.34 1.39 1.41 1.35 1.28 1.17 0.96 0.74 0.43 0.08 0.00 0.00 0.00 0.02 0.07 0.18 0.23 0.21 0.11 0.00 0.04 0.26 0.40 0.51 0.37 0.48 0.42 0.43 0.48 0.53 0.44 0.34 0.46 0.44 0.76 0.91 0.90 0.95 0.96

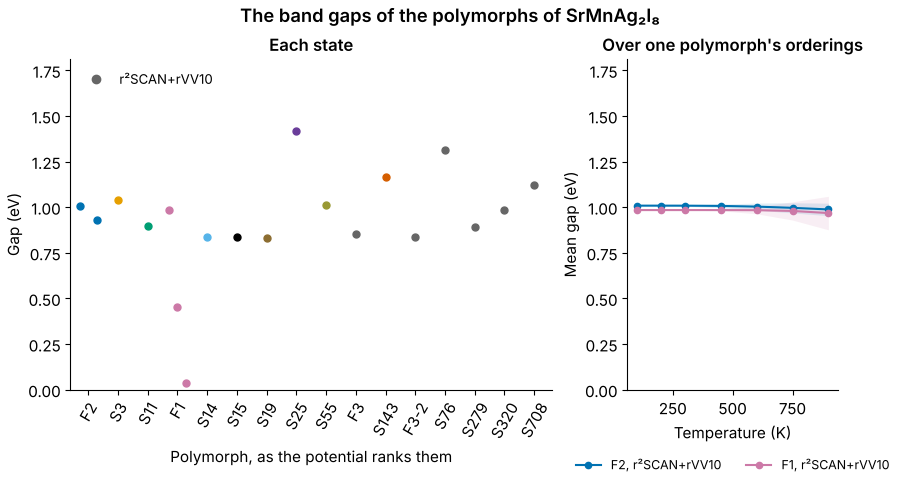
Left, the gaps of each polymorph's states that have DFT; in r²SCAN+rVV10 F2 has 0.93 to 1.01 eV. Right, each polymorph with shared sites averaged over its own static orderings alone, with their spread shaded. In r²SCAN+rVV10 F2 has 1.01 eV at 300 K and 0.99 at 900 K; F1 has 0.98 eV at 300 K and 0.97 at 900 K.

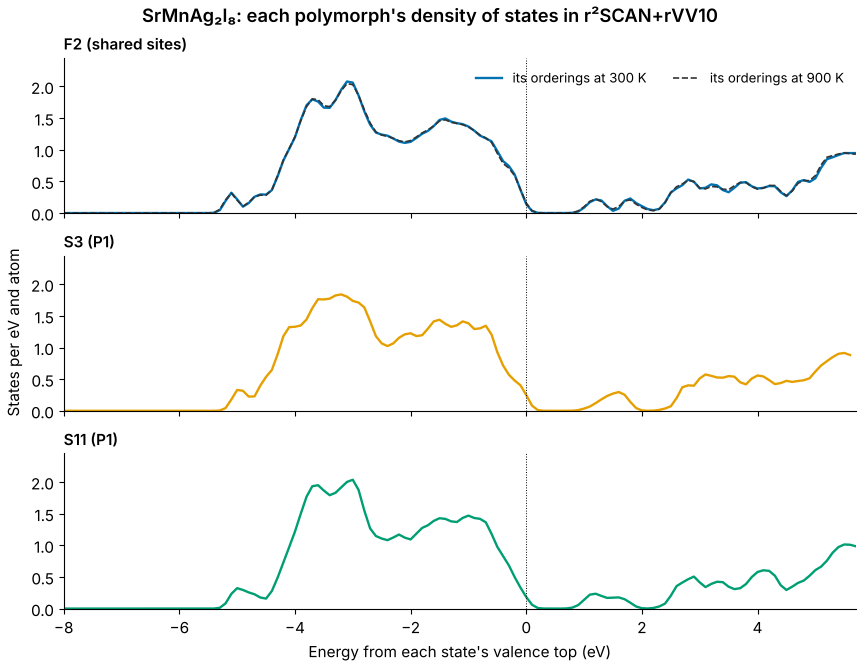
The density of states of F2, S3 and S11, the lowest 3 polymorphs in the potential at 300 K that have DFT. F2 is averaged over its own static orderings, as weighted at 300 and 900 K. Each state's valence top is put at 0, and each is smeared by 0.1 eV.
